# The statistical mechanics of Hg3Bi5Cl28

The nominal charges in Hg3Bi5Cl28 are Hg +1, Bi +5 and Cl -1. This works out the orderings within each of its polymorphs, which polymorph is lowest at each temperature, and whether it would split into other compounds. These energies come from a learned interatomic potential, not from DFT, and are for static structures at zero pressure. Heights are in meV per atom above the lowest state that the search found. A structure is given by its space group, its conventional cell in Å and degrees, and one atom of each site, with its Wyckoff position and fractional coordinates. Wave vectors and meshes refer to the primitive cell that was calculated, which isn't always the one printed. An atom's neighbours are those within 1.2 times the distance of its nearest, with each distance scaled by the two atoms' covalent radii, and any within the sum of those radii.

## Exchanges

The energy in eV to exchange two atoms and relax, from the cheapest to the dearest exchange tried:
In S1, in a cell of 36 atoms: Hg with Bi, 0.38 to 1.15.
In S4, in a cell of 36 atoms: Hg with Bi, 0.35 to 1.36.
In S6, in a cell of 36 atoms: Hg with Bi, 0.34 to 0.90.
In S11, in a cell of 36 atoms: Hg with Bi, 0.33 to 0.76.

## Framework F1

Framework F1 was taken from state S1. In its cell of 36 atoms, Hg and Bi share sites, which gives 56 arrangements. With the shared sites taken as alike it has space group P1, and 1 symmetry operations map the cell on itself. Symmetry leaves 56 distinct ones, and all were relaxed. In 26 the atoms left the framework as they relaxed.

At 300 K, kT = 0.02585 eV. For F1, the 10 largest terms g exp(−ΔE/kT), with ΔE in eV for the cell of 36 atoms above its lowest ordering, and g the number of arrangements that an ordering stands for:
1 × exp(−0.0000/0.02585) = 1
1 × exp(−0.3761/0.02585) = 4.808e-07
1 × exp(−0.4130/0.02585) = 1.154e-07
1 × exp(−0.4491/0.02585) = 2.858e-08
1 × exp(−0.4717/0.02585) = 1.189e-08
1 × exp(−0.5376/0.02585) = 9.296e-10
1 × exp(−0.5435/0.02585) = 7.409e-10
1 × exp(−0.5482/0.02585) = 6.165e-10
1 × exp(−0.6500/0.02585) = 1.205e-11
1 × exp(−0.6671/0.02585) = 6.208e-12
The other 46 orderings add 1.841e-11.
Z = 1, so F = −kT ln Z = 0.0000 eV for the cell, or 0.00 meV/atom. The mean ΔE is 0.0000 eV, so S = ln Z + ⟨ΔE⟩/kT = 0.000 + 0.000 = 0.000 k for the cell, against ln 56 = 4.026 k for a random arrangement.

At 900 K, kT = 0.07756 eV. For F1, the 10 largest terms g exp(−ΔE/kT), with ΔE in eV for the cell of 36 atoms above its lowest ordering, and g the number of arrangements that an ordering stands for:
1 × exp(−0.0000/0.07756) = 1
1 × exp(−0.3761/0.07756) = 0.007834
1 × exp(−0.4130/0.07756) = 0.004868
1 × exp(−0.4491/0.07756) = 0.003057
1 × exp(−0.4717/0.07756) = 0.002282
1 × exp(−0.5376/0.07756) = 0.000976
1 × exp(−0.5435/0.07756) = 0.0009049
1 × exp(−0.5482/0.07756) = 0.0008511
1 × exp(−0.6500/0.07756) = 0.0002292
1 × exp(−0.6671/0.07756) = 0.0001838
The other 46 orderings add 0.001252.
Z = 1.022, so F = −kT ln Z = -0.0017 eV for the cell, or -0.05 meV/atom. The mean ΔE is 0.0099 eV, so S = ln Z + ⟨ΔE⟩/kT = 0.022 + 0.127 = 0.149 k for the cell, against ln 56 = 4.026 k for a random arrangement.

For F1 against temperature: the mean energy and the free energy of the arrangements (meV/atom above the lowest state, without vibrations), their entropy and heat capacity (k per atom), the lowest ordering's share, and the Warren–Cowley parameters of nearest shared sites (Hg-Bi), which are negative where unlike neighbours are commoner than by chance. Where the atoms' sizes differ much, that shell can miss the longer bonds, and since the parameters are normalised by the overall composition they can then pass their usual bounds. An ordering's symmetry copies count as arrangements here. A random arrangement's entropy is 0.112 k per atom.
100 K: E 0.0, F 0.0, S 0.000, C 0.000, lowest 100%, α 0.69
200 K: E 0.0, F 0.0, S 0.000, C 0.000, lowest 100%, α 0.69
300 K: E 0.0, F 0.0, S 0.000, C 0.000, lowest 100%, α 0.69
450 K: E 0.0, F 0.0, S 0.000, C 0.000, lowest 100%, α 0.69
600 K: E 0.0, F 0.0, S 0.000, C 0.003, lowest 100%, α 0.69
750 K: E +0.1, F 0.0, S 0.002, C 0.009, lowest 99%, α 0.69
900 K: E +0.3, F 0.0, S 0.004, C 0.021, lowest 98%, α 0.69; 1.7% has left the framework
1050 K: E +0.6, F -0.1, S 0.009, C 0.037, lowest 95%, α 0.67; 3.7% has left the framework
1200 K: E +1.2, F -0.3, S 0.015, C 0.056, lowest 91%, α 0.65; 6.6% has left the framework
1500 K: E +3.1, F -0.9, S 0.031, C 0.087, lowest 79%, α 0.58; 14% has left the framework
1800 K: E +5.6, F -1.9, S 0.048, C 0.097, lowest 65%, α 0.49; 22% has left the framework

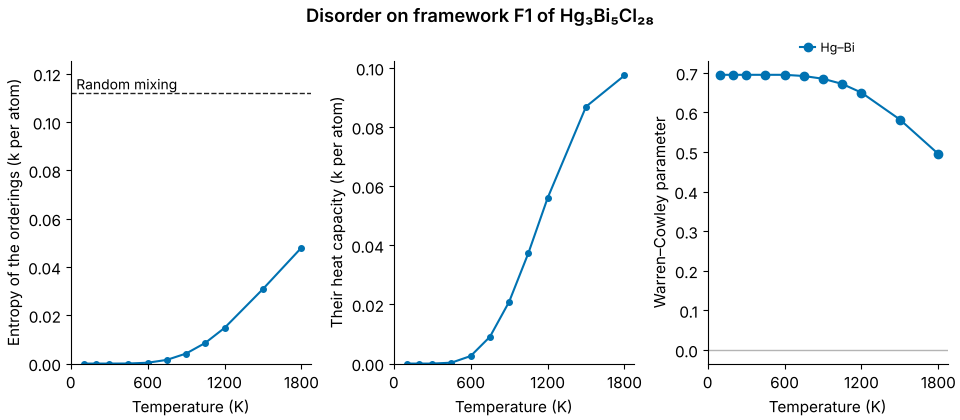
The orderings of framework F1 in equilibrium, without vibrations. Their entropy is 0.000 k per atom at 300 K and 0.004 at 900 K, against 0.112 for random mixing. A negative Warren–Cowley parameter means that unlike neighbours are commoner than by chance; up to 22% of the weight is on orderings that left the framework.

The lowest ordering of F1:
P1; a 8.151, b 9.642, c 14.542, α 76.2, β 85.7, γ 67.2
Hg 0.241 0.179 0.585
Hg 0.205 0.648 0.626
Hg 0.739 0.181 0.616
Bi 0.813 0.507 0.255
Bi 0.871 0.527 0.806
Bi 0.327 0.974 0.297
Bi 0.316 0.497 0.251
Bi 0.817 0.988 0.296
Cl 0.498 0.619 0.639
Cl 0.181 0.215 0.359
Cl 0.150 0.979 0.651
Cl 0.302 0.064 0.028
Cl 0.977 0.592 0.361
Cl 0.611 0.368 0.775
Cl 0.601 0.793 0.915
Cl 0.182 0.783 0.187
Cl 0.131 0.867 0.418
Cl 0.347 0.371 0.521
Cl 0.889 0.388 0.970
Cl 0.557 0.496 0.130
Cl 0.968 0.148 0.187
Cl 0.413 0.722 0.888
Cl 0.918 0.684 0.592
Cl 0.713 0.198 0.383
Cl 0.616 0.005 0.684
Cl 0.526 0.148 0.195
Cl 0.530 0.592 0.357
Cl 0.115 0.304 0.761
Cl 0.874 0.917 0.986
Cl 0.697 0.783 0.168
Cl 0.560 0.893 0.426
Cl 0.853 0.360 0.541
Cl 0.092 0.641 0.826
Cl 0.115 0.478 0.131
Cl 0.406 0.213 0.956
Cl 0.961 0.036 0.875
Hg has 2 Cl at 2.28–2.31 Å; Bi has 3 to 5 Cl at 2.43–2.93 Å (uncounted ones from 2.98); Cl–Cl contacts of 1.99–2.00 Å.
Volume 28.40 Å³/atom. Energy 0.0 meV/atom.

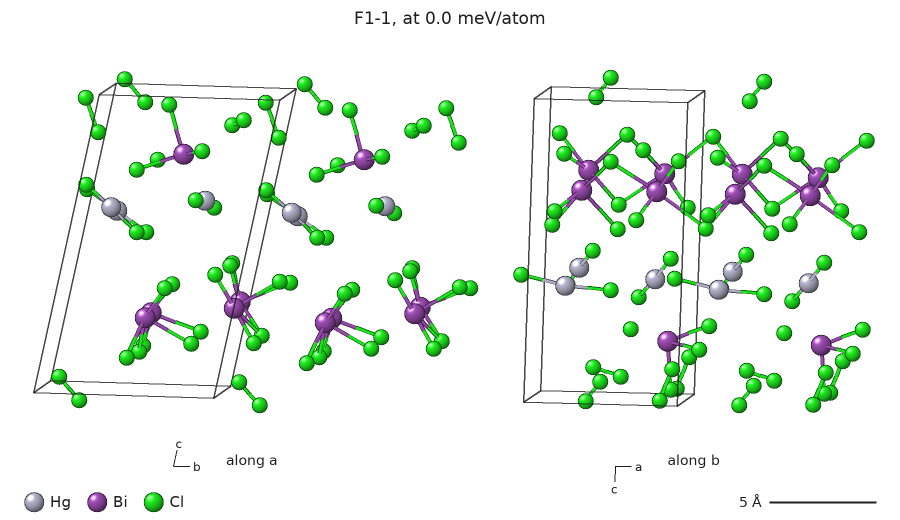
F1-1, at 0.0 meV/atom, seen along a (left) and along b (right), with its conventional cell outlined.

The special quasirandom structure of F1, relaxed:
P1; a 8.469, b 9.404, c 15.428, α 74.1, β 90.0, γ 64.8
Hg 0.276 0.060 0.199
Hg 0.309 0.568 0.220
Hg 0.791 0.967 0.322
Bi 0.777 0.553 0.234
Bi 0.825 0.538 0.792
Bi 0.256 0.155 0.616
Bi 0.199 0.674 0.609
Bi 0.735 0.214 0.614
Cl 0.584 0.583 0.601
Cl 0.391 0.009 0.510
Cl 0.071 0.953 0.673
Cl 0.319 0.189 0.984
Cl 0.066 0.594 0.300
Cl 0.540 0.412 0.753
Cl 0.608 0.802 0.920
Cl 0.162 0.928 0.133
Cl 0.157 0.825 0.448
Cl 0.354 0.393 0.547
Cl 0.839 0.372 0.946
Cl 0.533 0.534 0.123
Cl 0.887 0.164 0.262
Cl 0.395 0.819 0.854
Cl 0.909 0.675 0.593
Cl 0.730 0.124 0.481
Cl 0.635 0.006 0.708
Cl 0.390 0.195 0.263
Cl 0.517 0.548 0.350
Cl 0.999 0.274 0.754
Cl 0.975 0.776 0.993
Cl 0.650 0.848 0.146
Cl 0.692 0.776 0.382
Cl 0.976 0.336 0.508
Cl 0.095 0.569 0.819
Cl 0.980 0.465 0.118
Cl 0.514 0.256 0.980
Cl 0.957 0.985 0.906
Hg has 2 or 3 Cl at 2.28–2.58 Å; Bi has 3 to 5 Cl at 2.40–2.87 Å (uncounted ones from 2.91); Cl–Cl contacts of 1.99–2.00 Å.
Volume 29.45 Å³/atom. Energy +36.5 meV/atom.

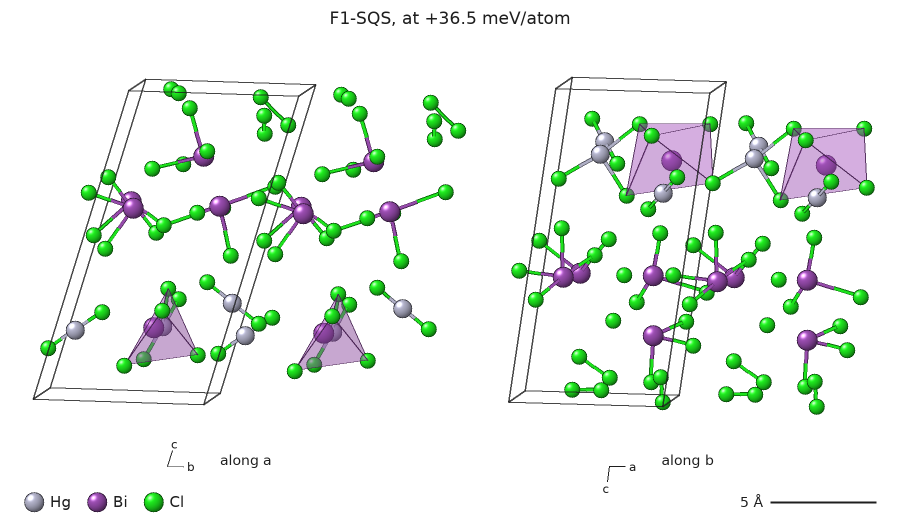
F1-SQS, at +36.5 meV/atom, seen along a (left) and along b (right), with its conventional cell outlined. Polyhedra are drawn round Bi where four to nine neighbours enclose it.

## Framework F2

Framework F2 was taken from state S6. In its cell of 36 atoms, Hg and Bi share sites, which gives 56 arrangements. With the shared sites taken as alike it has space group P1, and 1 symmetry operations map the cell on itself. Symmetry leaves 56 distinct ones, and all were relaxed. In 23 the atoms left the framework as they relaxed.

At 300 K, kT = 0.02585 eV. For F2, the 10 largest terms g exp(−ΔE/kT), with ΔE in eV for the cell of 36 atoms above its lowest ordering, and g the number of arrangements that an ordering stands for:
1 × exp(−0.0000/0.02585) = 1
1 × exp(−0.3430/0.02585) = 1.726e-06
1 × exp(−0.3981/0.02585) = 2.056e-07
1 × exp(−0.4002/0.02585) = 1.891e-07
1 × exp(−0.4031/0.02585) = 1.694e-07
1 × exp(−0.4515/0.02585) = 2.6e-08
1 × exp(−0.4710/0.02585) = 1.226e-08
1 × exp(−0.5053/0.02585) = 3.251e-09
1 × exp(−0.5126/0.02585) = 2.444e-09
1 × exp(−0.5447/0.02585) = 7.076e-10
The other 46 orderings add 4.56e-10.
Z = 1, so F = −kT ln Z = 0.0000 eV for the cell, or 0.00 meV/atom. The mean ΔE is 0.0000 eV, so S = ln Z + ⟨ΔE⟩/kT = 0.000 + 0.000 = 0.000 k for the cell, against ln 56 = 4.026 k for a random arrangement.

At 900 K, kT = 0.07756 eV. For F2, the 10 largest terms g exp(−ΔE/kT), with ΔE in eV for the cell of 36 atoms above its lowest ordering, and g the number of arrangements that an ordering stands for:
1 × exp(−0.0000/0.07756) = 1
1 × exp(−0.3430/0.07756) = 0.012
1 × exp(−0.3981/0.07756) = 0.005902
1 × exp(−0.4002/0.07756) = 0.00574
1 × exp(−0.4031/0.07756) = 0.005533
1 × exp(−0.4515/0.07756) = 0.002962
1 × exp(−0.4710/0.07756) = 0.002306
1 × exp(−0.5053/0.07756) = 0.001481
1 × exp(−0.5126/0.07756) = 0.001347
1 × exp(−0.5447/0.07756) = 0.0008911
The other 46 orderings add 0.00328.
Z = 1.041, so F = −kT ln Z = -0.0031 eV for the cell, or -0.09 meV/atom. The mean ΔE is 0.0168 eV, so S = ln Z + ⟨ΔE⟩/kT = 0.041 + 0.217 = 0.257 k for the cell, against ln 56 = 4.026 k for a random arrangement.

For F2 against temperature: the mean energy and the free energy of the arrangements (meV/atom above the lowest state, without vibrations), their entropy and heat capacity (k per atom), the lowest ordering's share, and the Warren–Cowley parameters of nearest shared sites (Hg-Bi), which are negative where unlike neighbours are commoner than by chance. Where the atoms' sizes differ much, that shell can miss the longer bonds, and since the parameters are normalised by the overall composition they can then pass their usual bounds. An ordering's symmetry copies count as arrangements here. A random arrangement's entropy is 0.112 k per atom.
100 K: E +0.6, F +0.6, S 0.000, C 0.000, lowest 100%, α 0.69
200 K: E +0.6, F +0.6, S 0.000, C 0.000, lowest 100%, α 0.69
300 K: E +0.6, F +0.6, S 0.000, C 0.000, lowest 100%, α 0.69
450 K: E +0.6, F +0.6, S 0.000, C 0.001, lowest 100%, α 0.69
600 K: E +0.6, F +0.6, S 0.001, C 0.005, lowest 100%, α 0.69
750 K: E +0.7, F +0.5, S 0.003, C 0.016, lowest 99%, α 0.69
900 K: E +1.0, F +0.5, S 0.007, C 0.033, lowest 96%, α 0.67
1050 K: E +1.6, F +0.4, S 0.014, C 0.054, lowest 92%, α 0.64; 1.6% has left the framework
1200 K: E +2.4, F +0.1, S 0.022, C 0.073, lowest 85%, α 0.60; 2.9% has left the framework
1500 K: E +4.6, F -0.7, S 0.041, C 0.095, lowest 70%, α 0.50; 6.6% has left the framework
1800 K: E +7.1, F -2.0, S 0.059, C 0.092, lowest 55%, α 0.39; 11% has left the framework

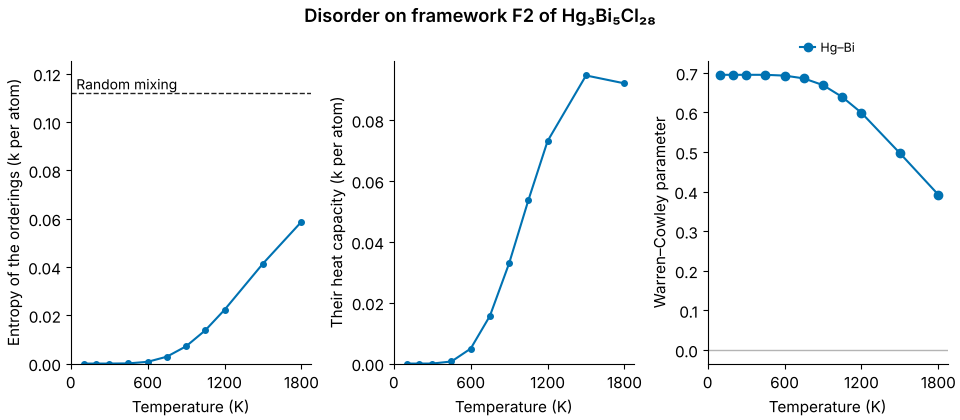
The orderings of framework F2 in equilibrium, without vibrations. Their entropy is 0.000 k per atom at 300 K and 0.007 at 900 K, against 0.112 for random mixing. A negative Warren–Cowley parameter means that unlike neighbours are commoner than by chance.

The lowest ordering of F2:
P1; a 8.157, b 9.933, c 14.260, α 101.9, β 97.9, γ 112.3
Hg 0.183 0.863 0.604
Hg 0.667 0.379 0.616
Hg 0.688 0.867 0.600
Bi 0.083 0.564 0.281
Bi 0.321 0.603 0.760
Bi 0.222 0.059 0.259
Bi 0.584 0.569 0.292
Bi 0.729 0.072 0.259
Cl 0.381 0.370 0.602
Cl 0.047 0.798 0.369
Cl 0.587 0.052 0.653
Cl 0.013 0.923 0.003
Cl 0.852 0.418 0.367
Cl 0.702 0.436 0.866
Cl 0.098 0.093 0.942
Cl 0.449 0.212 0.176
Cl 0.474 0.121 0.405
Cl 0.764 0.668 0.534
Cl 0.389 0.615 0.943
Cl 0.339 0.509 0.145
Cl 0.283 0.334 0.834
Cl 0.612 0.154 0.953
Cl 0.943 0.372 0.623
Cl 0.530 0.797 0.371
Cl 0.081 0.050 0.645
Cl 0.765 0.838 0.177
Cl 0.347 0.417 0.370
Cl 0.209 0.807 0.795
Cl 0.650 0.769 0.780
Cl 0.967 0.218 0.178
Cl 0.967 0.121 0.405
Cl 0.267 0.665 0.552
Cl 0.972 0.505 0.906
Cl 0.832 0.513 0.141
Cl 0.272 0.834 0.175
Cl 0.569 0.974 0.003
Hg has 2 Cl at 2.27–2.35 Å; Bi has 3 Cl at 2.47–2.57 Å; Cl–Cl contacts of 1.99–2.00 Å.
Volume 28.22 Å³/atom. Energy +0.6 meV/atom.

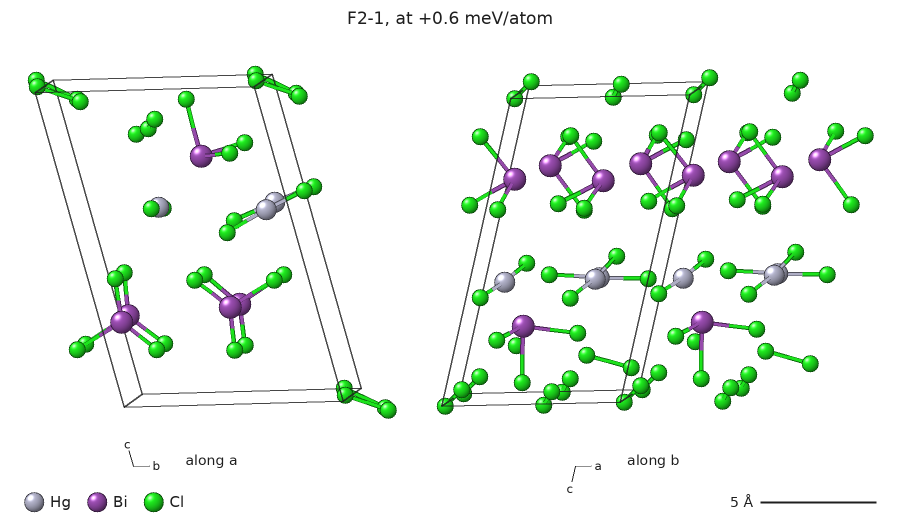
F2-1, at +0.6 meV/atom, seen along a (left) and along b (right), with its conventional cell outlined.

The special quasirandom structure of F2, relaxed:
P1; a 8.791, b 9.708, c 14.016, α 99.4, β 100.7, γ 114.9
Hg 0.180 0.095 0.298
Hg 0.647 0.790 0.591
Hg 0.730 0.109 0.227
Bi 0.099 0.539 0.279
Bi 0.279 0.519 0.730
Bi 0.137 0.826 0.597
Bi 0.603 0.607 0.258
Bi 0.652 0.322 0.641
Cl 0.341 0.296 0.608
Cl 0.070 0.814 0.397
Cl 0.546 0.061 0.685
Cl 0.970 0.822 0.974
Cl 0.767 0.358 0.307
Cl 0.682 0.402 0.892
Cl 0.067 0.029 0.941
Cl 0.459 0.390 0.107
Cl 0.553 0.182 0.463
Cl 0.830 0.593 0.538
Cl 0.358 0.610 0.936
Cl 0.362 0.688 0.202
Cl 0.290 0.326 0.851
Cl 0.657 0.010 0.931
Cl 0.962 0.304 0.640
Cl 0.644 0.868 0.444
Cl 0.015 0.996 0.673
Cl 0.737 0.879 0.156
Cl 0.418 0.456 0.359
Cl 0.166 0.737 0.769
Cl 0.650 0.711 0.740
Cl 0.021 0.291 0.149
Cl 0.028 0.176 0.391
Cl 0.254 0.598 0.543
Cl 0.927 0.438 0.906
Cl 0.930 0.611 0.155
Cl 0.326 0.020 0.200
Cl 0.505 0.060 0.004
Hg has 2 Cl at 2.28–2.35 Å; Bi has 3 to 7 Cl at 2.42–2.96 Å (uncounted ones from 3.04); Cl–Cl contacts of 1.99–2.00 Å.
Volume 28.50 Å³/atom. Energy +20.1 meV/atom.

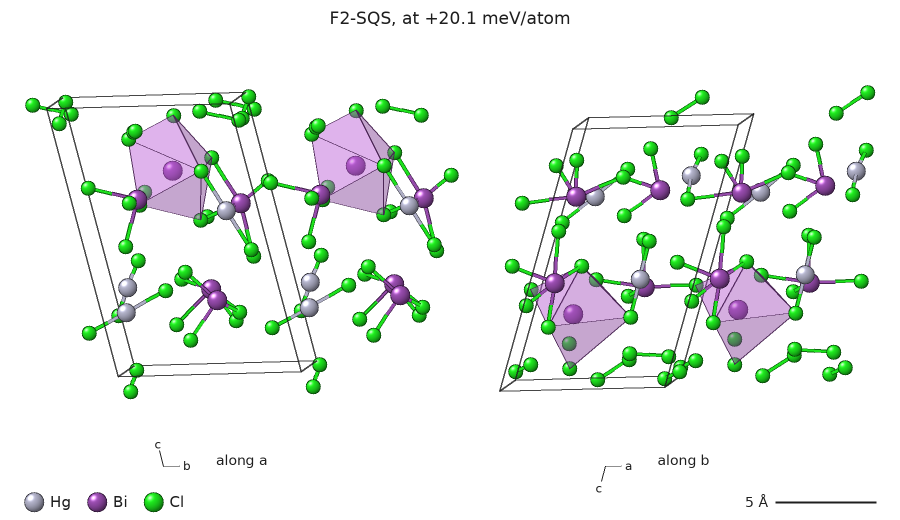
F2-SQS, at +20.1 meV/atom, seen along a (left) and along b (right), with its conventional cell outlined. Polyhedra are drawn round Bi where four to nine neighbours enclose it.

## Framework F3

Framework F3 was taken from state S11. In its cell of 36 atoms, Hg and Bi share sites, which gives 56 arrangements. With the shared sites taken as alike it has space group P1, and 1 symmetry operations map the cell on itself. Symmetry leaves 56 distinct ones, and all were relaxed. In 42 the atoms left the framework as they relaxed.

At 300 K, kT = 0.02585 eV. For F3, the 10 largest terms g exp(−ΔE/kT), with ΔE in eV for the cell of 36 atoms above its lowest ordering, and g the number of arrangements that an ordering stands for:
1 × exp(−0.0000/0.02585) = 1
1 × exp(−0.4087/0.02585) = 1.363e-07
1 × exp(−0.4482/0.02585) = 2.955e-08
1 × exp(−0.4713/0.02585) = 1.209e-08
1 × exp(−0.5417/0.02585) = 7.943e-10
1 × exp(−0.5494/0.02585) = 5.888e-10
1 × exp(−0.6376/0.02585) = 1.947e-11
1 × exp(−0.6715/0.02585) = 5.231e-12
1 × exp(−0.7015/0.02585) = 1.644e-12
1 × exp(−0.7041/0.02585) = 1.487e-12
The other 46 orderings add 5.883e-12.
Z = 1, so F = −kT ln Z = 0.0000 eV for the cell, or 0.00 meV/atom. The mean ΔE is 0.0000 eV, so S = ln Z + ⟨ΔE⟩/kT = 0.000 + 0.000 = 0.000 k for the cell, against ln 56 = 4.026 k for a random arrangement.

At 900 K, kT = 0.07756 eV. For F3, the 10 largest terms g exp(−ΔE/kT), with ΔE in eV for the cell of 36 atoms above its lowest ordering, and g the number of arrangements that an ordering stands for:
1 × exp(−0.0000/0.07756) = 1
1 × exp(−0.4087/0.07756) = 0.005147
1 × exp(−0.4482/0.07756) = 0.003092
1 × exp(−0.4713/0.07756) = 0.002295
1 × exp(−0.5417/0.07756) = 0.0009261
1 × exp(−0.5494/0.07756) = 0.0008381
1 × exp(−0.6376/0.07756) = 0.000269
1 × exp(−0.6715/0.07756) = 0.0001736
1 × exp(−0.7015/0.07756) = 0.000118
1 × exp(−0.7041/0.07756) = 0.0001142
The other 46 orderings add 0.0009162.
Z = 1.014, so F = −kT ln Z = -0.0011 eV for the cell, or -0.03 meV/atom. The mean ΔE is 0.0066 eV, so S = ln Z + ⟨ΔE⟩/kT = 0.014 + 0.085 = 0.099 k for the cell, against ln 56 = 4.026 k for a random arrangement.

For F3 against temperature: the mean energy and the free energy of the arrangements (meV/atom above the lowest state, without vibrations), their entropy and heat capacity (k per atom), the lowest ordering's share, and the Warren–Cowley parameters of nearest shared sites (Hg-Bi), which are negative where unlike neighbours are commoner than by chance. Where the atoms' sizes differ much, that shell can miss the longer bonds, and since the parameters are normalised by the overall composition they can then pass their usual bounds. An ordering's symmetry copies count as arrangements here. A random arrangement's entropy is 0.112 k per atom.
100 K: E +0.8, F +0.8, S 0.000, C 0.000, lowest 100%, α 0.69
200 K: E +0.8, F +0.8, S 0.000, C 0.000, lowest 100%, α 0.69
300 K: E +0.8, F +0.8, S 0.000, C 0.000, lowest 100%, α 0.69
450 K: E +0.8, F +0.8, S 0.000, C 0.000, lowest 100%, α 0.69
600 K: E +0.8, F +0.8, S 0.000, C 0.002, lowest 100%, α 0.69
750 K: E +0.8, F +0.8, S 0.001, C 0.006, lowest 100%, α 0.69
900 K: E +1.0, F +0.8, S 0.003, C 0.015, lowest 99%, α 0.68; 1.2% has left the framework
1050 K: E +1.2, F +0.7, S 0.006, C 0.029, lowest 97%, α 0.67; 2.9% has left the framework
1200 K: E +1.7, F +0.6, S 0.011, C 0.047, lowest 93%, α 0.64; 5.7% has left the framework
1500 K: E +3.4, F +0.1, S 0.026, C 0.083, lowest 83%, α 0.57; 14% has left the framework
1800 K: E +5.9, F -0.8, S 0.043, C 0.101, lowest 70%, α 0.47; 25% has left the framework

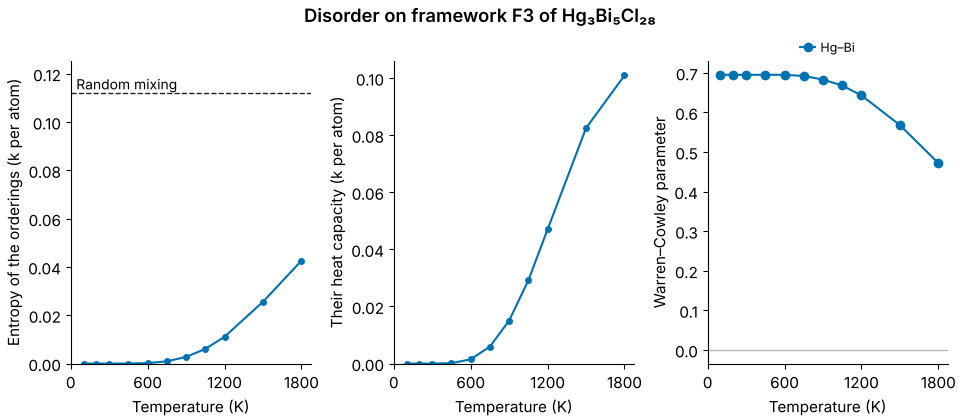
The orderings of framework F3 in equilibrium, without vibrations. Their entropy is 0.000 k per atom at 300 K and 0.003 at 900 K, against 0.112 for random mixing. A negative Warren–Cowley parameter means that unlike neighbours are commoner than by chance; up to 25% of the weight is on orderings that left the framework.

The lowest ordering of F3:
P1; a 8.250, b 9.209, c 15.112, α 81.8, β 78.9, γ 63.8
Hg 0.662 0.104 0.368
Hg 0.286 0.555 0.192
Hg 0.195 0.000 0.394
Bi 0.942 0.391 0.124
Bi 0.851 0.976 0.691
Bi 0.667 0.448 0.835
Bi 0.366 0.957 0.682
Bi 0.177 0.432 0.832
Cl 0.306 0.501 0.466
Cl 0.677 0.535 0.447
Cl 0.257 0.292 0.044
Cl 0.053 0.325 0.275
Cl 0.636 0.732 0.362
Cl 0.018 0.684 0.135
Cl 0.659 0.831 0.580
Cl 0.549 0.856 0.811
Cl 0.955 0.108 0.123
Cl 0.778 0.159 0.478
Cl 0.602 0.199 0.851
Cl 0.921 0.219 0.665
Cl 0.478 0.559 0.707
Cl 0.381 0.592 0.939
Cl 0.620 0.933 0.032
Cl 0.049 0.538 0.467
Cl 0.688 0.309 0.036
Cl 0.551 0.457 0.253
Cl 0.104 0.869 0.310
Cl 0.556 0.775 0.119
Cl 0.133 0.830 0.583
Cl 0.044 0.860 0.814
Cl 0.554 0.052 0.254
Cl 0.291 0.125 0.480
Cl 0.105 0.192 0.860
Cl 0.410 0.215 0.666
Cl 0.980 0.550 0.710
Cl 0.886 0.580 0.938
Hg has 2 Cl at 2.28–2.30 Å; Bi has 3 Cl at 2.46–2.56 Å; Cl–Cl contacts of 1.99–2.00 Å.
Volume 28.02 Å³/atom. Energy +0.8 meV/atom.

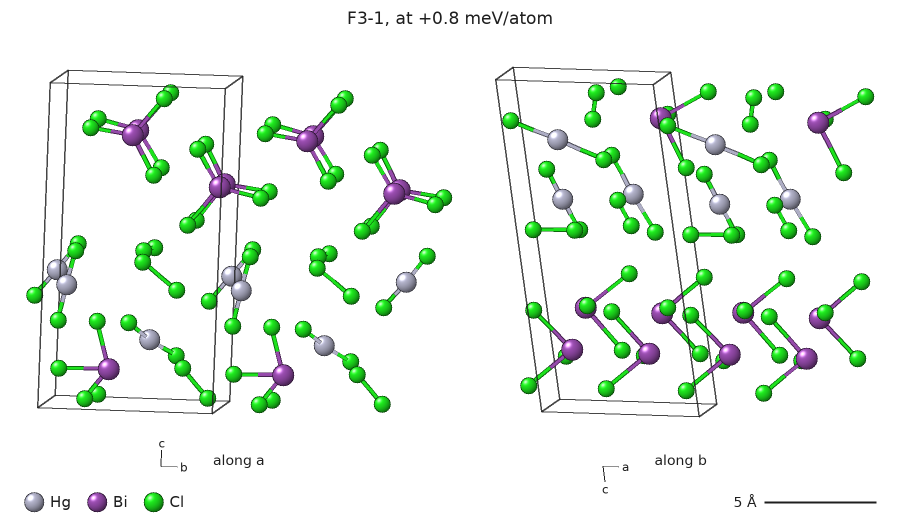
F3-1, at +0.8 meV/atom, seen along a (left) and along b (right), with its conventional cell outlined.

The special quasirandom structure of F3, relaxed:
P1; a 8.550, b 9.994, c 13.398, α 89.4, β 74.3, γ 73.1
Hg 0.522 0.454 0.673
Hg 0.024 0.113 0.726
Hg 0.031 0.558 0.797
Bi 0.009 0.606 0.133
Bi 0.607 0.969 0.755
Bi 0.916 0.958 0.420
Bi 0.534 0.578 0.104
Bi 0.444 0.925 0.377
Cl 0.157 0.492 0.525
Cl 0.873 0.384 0.392
Cl 0.814 0.715 0.021
Cl 0.625 0.626 0.267
Cl 0.014 0.297 0.251
Cl 0.758 0.355 0.082
Cl 0.845 0.178 0.620
Cl 0.734 0.051 0.879
Cl 0.810 0.040 0.268
Cl 0.592 0.027 0.521
Cl 0.559 0.771 0.855
Cl 0.693 0.584 0.594
Cl 0.859 0.417 0.811
Cl 0.480 0.442 0.927
Cl 0.339 0.071 0.067
Cl 0.408 0.437 0.459
Cl 0.173 0.765 0.058
Cl 0.902 0.722 0.378
Cl 0.308 0.481 0.214
Cl 0.505 0.090 0.141
Cl 0.229 0.154 0.432
Cl 0.199 0.042 0.830
Cl 0.248 0.871 0.274
Cl 0.299 0.823 0.528
Cl 0.211 0.692 0.778
Cl 0.892 0.823 0.645
Cl 0.366 0.300 0.727
Cl 0.173 0.414 0.989
Hg has 2 Cl at 2.27–2.31 Å; Bi has 3 or 4 Cl at 2.44–2.92 Å (uncounted ones from 2.96); Cl–Cl contacts of 1.99–2.00 Å.
Volume 29.20 Å³/atom. Energy +16.0 meV/atom.

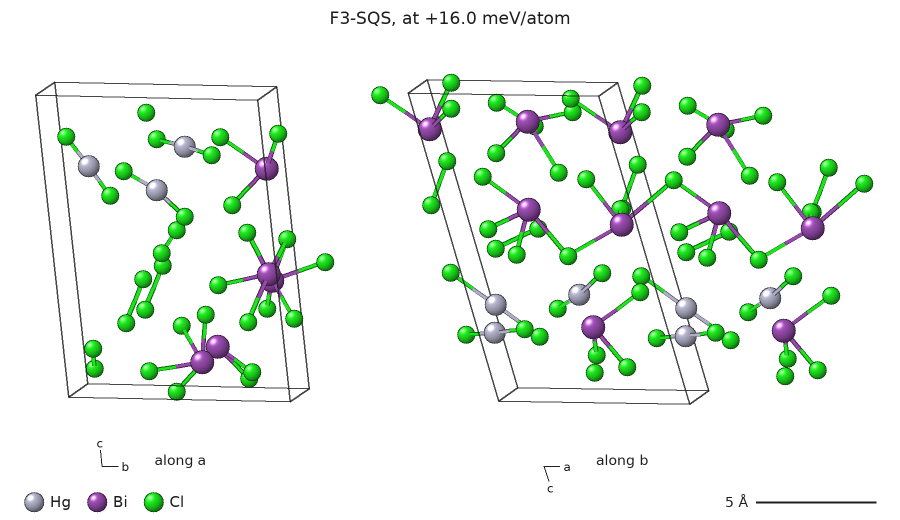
F3-SQS, at +16.0 meV/atom, seen along a (left) and along b (right), with its conventional cell outlined.

## Competing phases

52 phases of these elements were relaxed in the same potential. They are known or predicted structures, some with an element swapped. The lowest mixture of them with the composition Hg3Bi5Cl28, by shares of the atoms, with formation energies in eV per atom:
0.1944 of Cl2 (Cmce), 0.0000
0.5556 of BiCl3 (Pnma), -0.8901
0.2500 of HgCl2 (Pnma), -0.6895
The mixture's formation energy is -0.6669 and that of the lowest state of Hg3Bi5Cl28 is -0.6146 eV per atom, so the crystal lies 52.3 meV/atom above the mixture at 0 K, without zero-point energy. At 0 K in this potential, Hg3Bi5Cl28 is unstable against decomposition into Cl2, BiCl3 and HgCl2. A competing phase that the list lacks would raise that height.

Other phases, with the space group that each started in, its formation energy in eV per atom and its height in meV per atom above that mixture's plane:
HgCl2 (Cmc21) -0.682, +8
HgCl4 (C2/m) -0.397, +16
HgCl3 (C2) -0.497, +20
BiCl4 (C2/m) -0.690, +22
Hg2Cl5 (C2/c) -0.568, +23
BiCl5 (Pm) -0.565, +28
BiCl3 (R-3) -0.853, +37
BiCl3 (C2/m) -0.849, +41
HgCl2 (R-3m) -0.634, +55
Cl2 (P42/ncm) 0.080, +80
Hg2Cl13 (P-1) -0.173, +103
Hg3Cl5 (P-1) -0.643, +133
HgBi2Cl6 (C2/c) -0.713, +308
HgCl (I4/mmm) -0.605, +430
HgBiCl3 (P-1) -0.621, +505
Hg3Cl2 (Fdd2) -0.402, +840
Bi6Cl7 (Pnnm) -0.649, +994
Hg2Cl (C2/m) -0.340, +1039
BiCl (C2/m) -0.600, +1180
BiCl (C2/m) -0.590, +1190
Hg3Cl (R-3m) -0.209, +1343
Hg5Cl (C2/m) -0.128, +1596
Hg7Cl (I4/mmm) -0.067, +1743
Hg8Cl (I4/mmm) -0.073, +1766
Hg (P-1) 0.000, +2069
Hg (I4/mmm) 0.004, +2073
Hg (P6/mmm) 0.006, +2075
Hg (R-3m) 0.011, +2079
Hg15Bi (P-6m2) 0.026, +2188
Hg11Bi (P6/mmm) 0.016, +2209
Hg8Bi (P-1) 0.009, +2243
Hg2Bi3Cl (C2/c) -0.136, +2334
Hg4Bi (C2/m) 0.015, +2382
Hg3Bi (Cmcm) 0.036, +2478
Bi7Cl2 (P21/m) -0.263, +2506
Hg5Bi2 (R-3m) 0.020, +2514
Hg2Bi (C2/m) 0.022, +2588
Bi9Cl2 (P21/m) -0.218, +2695
HgBi (P21/m) 0.032, +2847
HgBi2 (P-1) 0.049, +3112
HgBi5 (C2/m) 0.053, +3365
Bi (R-3m) 0.000, +3560
Bi (P21/m) 0.038, +3599
Bi (R-3m) 0.043, +3603

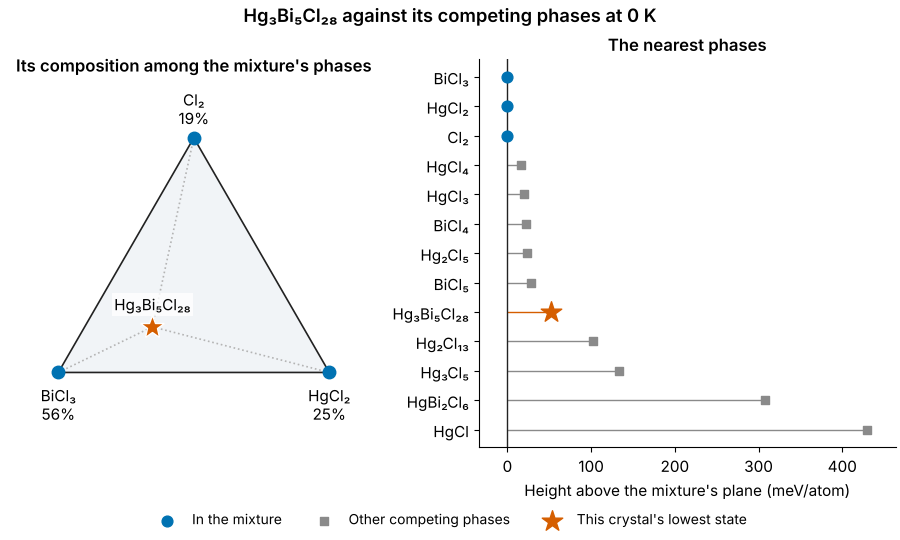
At 0 K the lowest state of Hg3Bi5Cl28 lies 52.3 meV/atom above the lowest mixture of the competing phases that were tried, which by shares of the atoms is 56% BiCl3, 25% HgCl2 and 19% Cl2. On the right, the lowest form of each nearby phase is set against a plane through the mixture's energies.

## The polymorphs against temperature

A polymorph is one ordered structure, or one framework with all its orderings, and states of nearly the same structure count as one. Its free energy is its static energy, with the free energy of its own orderings if it has any, plus harmonic vibrations, which for a framework are interpolated between those of up to three orderings. The symmetry copies of a framework's lowest ordering don't count as entropy in it, though some may remain where its symmetry wasn't found. Polymorphs don't mix: at each temperature the crystal takes the one of lowest free energy. The harmonic estimate flatters floppy frameworks, above all when hot, and knows nothing of melting. Orderings are worked out for only a few frameworks at most, so any other polymorph has no entropy of mixing, and its free energy is an upper bound.

The polymorphs in order of free energy at 300 K, with the space group (at a tolerance of its own, so it can differ from the other tables') and the volume in Å³/atom of the lowest state, and the energy in meV per atom above the products: static, and then the free energy at 100, 300, 600 and 900 K:
F1, P1, 28.40: +52.3; +51.0, +62.8, +108.3, +246.3 (orderings of one framework)
F2, P1, 28.22: +52.8; +52.0, +64.5, +111.2, +250.3 (orderings of one framework)
S72, P1, 28.78: +54.5; +53.2, +64.7, +109.9, +247.6
S60, P1, 28.36: +54.3; +53.2, +65.3, +111.3, +249.8
S115, P1, 28.35: +55.1; +53.7, +65.3, +110.5, +248.2
S61, P1, 28.72: +54.3; +53.5, +65.7, +112.0, +250.8
S79, P1, 28.23: +54.6; +53.6, +65.8, +112.0, +250.8
S94, P1, 28.34: +54.4; +53.5, +65.8, +111.8, +250.3 (its lowest state is S64)
F3, P1, 28.02: +53.0; +52.7, +65.9, +113.6, +253.7 (orderings of one framework)
S34, P1, 28.11: +53.7; +53.0, +65.9, +113.1, +252.7
S81, P1, 28.36: +54.6; +53.7, +66.0, +112.3, +251.2
S88, P1, 28.35: +54.8; +53.9, +66.1, +112.3, +251.1
S160, P1, 28.71: +55.7; +54.5, +66.1, +111.6, +249.6
S178, P1, 28.11: +55.9; +54.8, +66.4, +111.9, +249.8
S31, P1, 28.45: +53.7; +53.2, +66.5, +114.2, +254.5
S402, P1, 28.74: +58.5; +56.8, +67.7, +111.8, +248.5
S489, P1, 28.73: +59.4; +57.5, +68.0, +111.7, +247.9
S486, P1, 28.80: +59.3; +57.4, +68.1, +111.9, +248.2
S370, P1, 28.12: +58.2; +56.6, +68.4, +113.8, +251.7 (vibrations borrowed from the most alike state)
S707, P1, 28.74: +61.1; +59.0, +69.2, +112.3, +248.0
S631, P1, 28.88: +60.6; +58.7, +69.3, +113.1, +249.4
S862, P1, 29.47: +62.1; +59.7, +69.6, +112.2, +247.2
S728, P1, 29.04: +61.3; +59.4, +69.7, +113.1, +249.1
S973, P1, 29.17: +62.6; +60.5, +70.6, +113.6, +249.1
S452, P1, 28.93: +59.0; +58.3, +71.1, +118.3, +257.9 (vibrations borrowed from the most alike state)

Would Hg3Bi5Cl28 split into other compounds? At each temperature in K, its lowest polymorph, that polymorph's free energy in meV per atom above the products', so that it splits where this is positive, and the reaction:
0 (static): S1, +52.3; Hg3Bi5Cl28 → 7 Cl (as solid Cl2) + 5 BiCl3 + 3 HgCl2
100: F1, +51.0; Hg3Bi5Cl28 → 7 Cl (as solid Cl2) + 5 BiCl3 + 3 HgCl2
200: F1, +50.1; Hg3Bi5Cl28 → 7 Cl (as solid Cl2) + 5 BiCl3 + 3 HgCl2
300: F1, +62.8; 2 Hg3Bi5Cl28 → 10 BiCl3 + 6 HgCl2 + 7 Cl2 (gas)
450: F1, +81.3; 2 Hg3Bi5Cl28 → 10 BiCl3 + 6 HgCl2 + 7 Cl2 (gas)
600: F1, +108.3; 2 Hg3Bi5Cl28 → 10 BiCl3 + 7 Cl2 (gas) + 6 HgCl2 (gas)
750: F1, +175.9; 2 Hg3Bi5Cl28 → 7 Cl2 (gas) + 6 HgCl2 (gas) + 10 BiCl3 (gas)
900: F1, +246.3; 2 Hg3Bi5Cl28 → 7 Cl2 (gas) + 6 HgCl2 (gas) + 10 BiCl3 (gas)

In this potential, at 100 and 200 K Hg3Bi5Cl28 is unstable, and would split into BiCl3, Cl2 and HgCl2; at 300 and 450 K it is unstable, and would split into BiCl3, HgCl2 and Cl2 gas; at 600 K it is unstable, and would split into BiCl3, Cl2 gas and HgCl2 gas; at 750 and 900 K it is unstable, and would split into BiCl3 gas, Cl2 gas and HgCl2 gas. The products are the lowest mixture of the competing phases at each temperature, as ordered harmonic solids or ideal gases at 1 bar. There are no liquids, so a temperature at which a gas appears is rough. They form no solid solutions, which flatters a hot crystal. Nothing here says how fast it would split. BiCl3 had over 1% of imaginary modes in a small supercell, which were counted as real, so the products' free energy is rough.

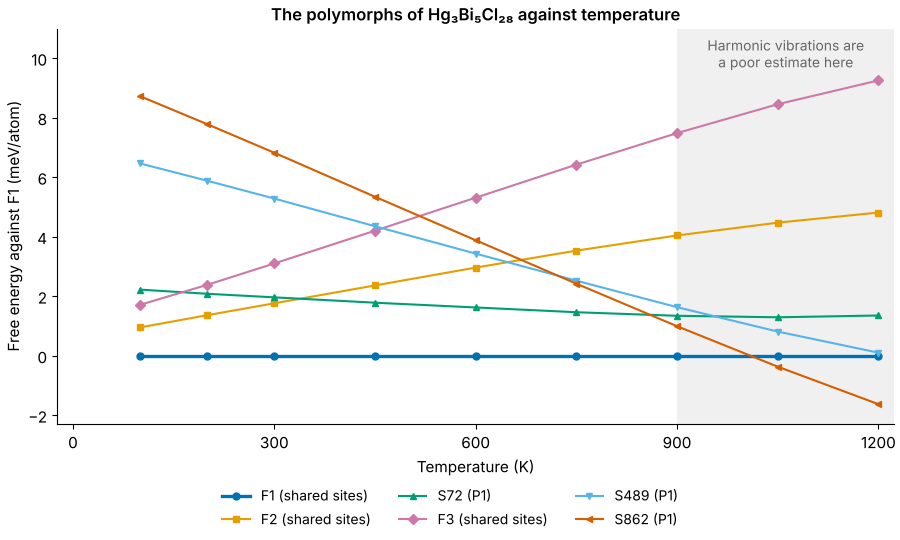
The free energies of the 6 polymorphs that come nearest to the lowest at some temperature up to 900 K, each with harmonic vibrations and any orderings of its own. The lowest is F1 from 100 to 900 K. The next is F2 at 300 K, 1.8 meV/atom higher, and S862 at 900 K, 1.0 meV/atom higher.

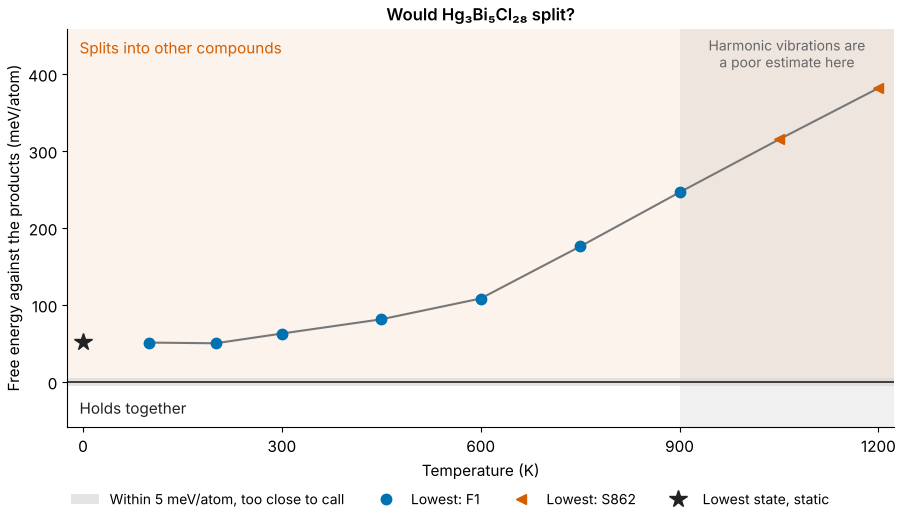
The free energy of the lowest polymorph against the lowest products at each temperature, in the learned potential with harmonic vibrations on both sides. It lies at +62.8 meV/atom at 300 K and +246.3 at 900 K. The products are BiCl3, HgCl2 and Cl2 gas at 300 K, and BiCl3 gas, Cl2 gas and HgCl2 gas at 900 K. They form no solid solutions, and nothing is allowed to melt.
